# Isotope shifts of the vibrations: Sm4Au3Br11, polymorph S6

The nominal charges in Sm4Au3Br11 are Sm +2, Au +1 and Br -1.

The modes are from r²SCAN+rVV10, in our DFT code. The log of the vibrations tells of the spins and the 4f electrons.

Changing an isotope changes the masses and leaves the force constants alone, so the shifts show which atoms each line belongs to. The dynamical matrix was built again from the force constants that were calculated for the vibrations at Γ, with each of the elements below in turn given another mass, and modes were paired by the overlap of their eigenvectors. A star marks a pair whose squared overlap is under 0.7, where the new mass mixes neighbouring modes and the shift means little. The masses are physical constants.

| Element | Usual mass (amu) | Substituted mass (amu) |
| --- | --- | --- |
| Br | 79.904 | 80.916 |

| cm⁻¹ | Symmetry | Br's share (%), and shift with ⁸¹Br (cm⁻¹) |
| --- | --- | --- |
| 21.4 | Ag | 50, -0.07 |
| 23.9 | Au | 31, -0.05 |
| 25.9 | Ag | 36, -0.06 |
| 29.4 | Ag | 4, -0.01 |
| 29.8 | Au | 32, -0.06 |
| 33.4 | Au | 33, -0.07 |
| 36.5 | Au | 33, -0.08 |
| 37.3 | Au | 19, -0.04 |
| 41.1 | Ag | 29, -0.07 |
| 47.3 | Ag | 30, -0.09 |
| 47.9 | Au | 46, -0.14 |
| 52.5 | Ag | 46, -0.15 |
| 52.9 | Au | 40, -0.13 |
| 54.3 | Au | 33, -0.11 |
| 56.0 | Au | 22, -0.07 |
| 57.0 | Ag | 37, -0.13 |
| 58.2 | Ag | 21, -0.08 |
| 58.9 | Au | 39, -0.15 |
| 64.2 | Ag | 60, -0.25 |
| 64.6 | Ag | 37, -0.15 |
| 68.2 | Au | 70, -0.30 |
| 68.9 | Ag | 44, -0.19 |
| 69.4 | Ag | 42, -0.18 |
| 71.0 | Ag | 23, -0.11 |
| 71.9 | Au | 56, -0.26 |
| 72.1 | Ag | 44, -0.20 |
| 74.1 | Au | 26, -0.12 |
| 75.8 | Ag | 25, -0.12 |
| 78.9 | Ag | 66, -0.33 |
| 78.9 | Au | 71, -0.35 |
| 80.9 | Ag | 75, -0.38 |
| 83.5 | Au | 88, -0.46 |
| 83.9 | Ag | 85, -0.45 |
| 86.2 | Au | 83, -0.45 |
| 87.6 | Ag | 69, -0.38 |
| 88.6 | Au | 84, -0.47 |
| 89.6 | Ag | 62, -0.35 |
| 90.5 | Au | 80, -0.45 |
| 90.9 | Ag | 77, -0.44 |
| 92.9 | Au | 76, -0.44 |
| 95.5 | Ag | 62, -0.37 |
| 96.2 | Au | 71, -0.43 |
| 98.0 | Ag | 60, -0.37 |
| 98.7 | Ag | 77, -0.47 |
| 99.5 | Au | 55, -0.35 |
| 101.1 | Au | 65, -0.41 |
| 102.0 | Ag | 84, -0.54 |
| 105.3 | Ag | 92, -0.61 |
| 108.6 | Au | 88, -0.60 |
| 109.0 | Ag | 82, -0.56 |
| 109.7 | Au | 81, -0.56 |
| 110.1 | Au | 69, -0.48 |
| 110.8 | Ag | 79, -0.55 |
| 112.4 | Au | 67, -0.47 |
| 113.1 | Ag | 48, -0.36 |
| 113.6 | Au | 87, -0.62 |
| 115.5 | Ag | 72, -0.52 |
| 115.6 | Ag | 68, -0.48 |
| 115.7 | Au | 71, -0.52 |
| 119.5 | Ag | 80, -0.60 |
| 120.2 | Au | 80, -0.60 |
| 121.8 | Au | 80, -0.61 |
| 122.6 | Ag | 74, -0.56 |
| 124.1 | Au | 61, -0.49 |
| 124.6 | Ag | 86, -0.67 |
| 125.2 | Au | 65, -0.50 |
| 127.3 | Ag | 85, -0.68 |
| 128.3 | Au | 81, -0.66 |
| 128.9 | Au | 66, -0.52 |
| 130.2 | Au | 89, -0.72 |
| 130.8 | Ag | 83, -0.68 |
| 131.1 | Au | 89, -0.73 |
| 131.9 | Ag | 76, -0.63 |
| 132.7 | Ag | 77, -0.63 |
| 134.8 | Ag | 83, -0.70 |
| 136.3 | Au | 83, -0.71 |
| 136.9 | Ag | 83, -0.71 |
| 137.8 | Au | 84, -0.73 |
| 138.8 | Au | 62, -0.54 |
| 139.9 | Ag | 72, -0.63 |
| 141.6 | Ag | 76, -0.68 |
| 143.8 | Au | 70, -0.63 |
| 146.1 | Au | 60, -0.56 |
| 146.5 | Ag | 80, -0.74 |
| 148.0 | Au | 73, -0.69 |
| 148.6 | Ag | 86, -0.80 |
| 150.8 | Au | 76, -0.70 |
| 156.0 | Ag | 75, -0.74 |
| 157.1 | Ag | 62, -0.61 |
| 158.6 | Au | 71, -0.71 |
| 159.1 | Ag | 82, -0.82 |
| 159.6 | Au | 66, -0.65 |
| 163.6 | Ag | 63, -0.64 |
| 164.8 | Ag | 56, -0.58 |
| 166.1 | Au | 55, -0.57 |
| 170.1 | Ag | 65, -0.70 |
| 172.2 | Au | 62, -0.69 |
| 172.3 | Ag | 60, -0.64 |
| 174.1 | Au | 63, -0.67 |
| 176.1 | Ag | 47, -0.53 |
| 176.9 | Au | 24, -0.27 |
| 178.0 | Au | 50, -0.55 |
| 179.7 | Ag | 47, -0.53 |
| 180.3 | Au | 46, -0.52 |
| 183.1 | Ag | 17, -0.18 |

For a small change of mass, or a mode that the element dominates, and unless the mode mixes with a near one of its own symmetry, a shift is close to ω[√(1 − s(1 − m/m′)) − 1], where m and m′ are the two masses and s is the element's share of the kinetic energy. That is exact for a diatomic molecule, and for any mode to first order in the change of mass. For the mode at 159 cm⁻¹ (Ag) with ⁸¹Br that is 159.1 × [√(1 − 0.820 × 0.0125) − 1] = -0.82 cm⁻¹, against -0.82 from the whole matrix. The shifts are harmonic, and leave out the change of volume and the disorder of a mixture of isotopes.

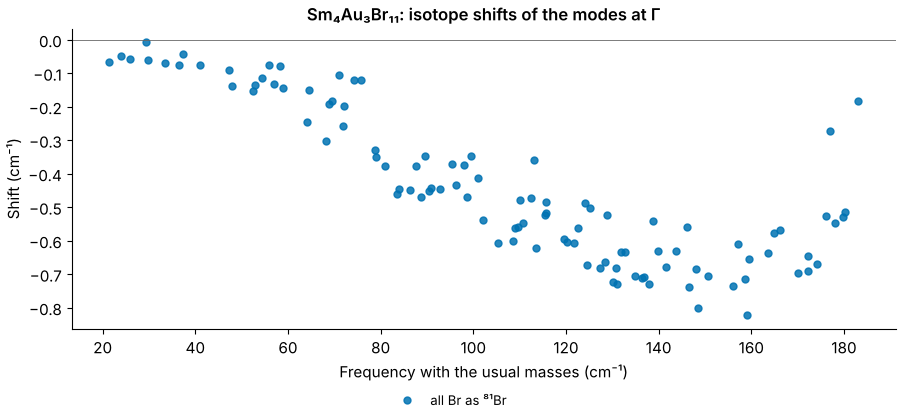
How far each real mode at Γ of polymorph S6 of Sm4Au3Br11 moves when all atoms of one element are given another isotope's mass.
